# Raman spectrum: PoGeO3, polymorph S7

The nominal charges in PoGeO3 are Po +2, Ge +4 and O -2.

## The Raman tensors

A vibration scatters light if it changes the polarisability. The modes are from r²SCAN+rVV10. Each allowed mode was frozen in, by 0.03 Å for the atom that moves most and in both senses, and ε∞ was calculated for both in r²SCAN, in our DFT code, on a mesh of 6×4×3 k-points. That was only the starting mesh: at a gap of 0.91 eV our DFT code was left to choose the final one, which needn't settle ε∞ itself, and a finer start needn't end on a finer mesh. The slope of the polarisability is V/4π times that of ε∞, and was averaged over the symmetry. This took the place of third-order perturbation theory, whose bound on its own error was 28% of the largest entry, and so over the 25% that is accepted.

Our DFT code returned these values of ε∞, as xx, yy, zz, yz, xz and xy, with the normal coordinate Q in Å √amu:

| cm⁻¹ | Symmetry | Q | At +Q | At −Q |
| --- | --- | --- | --- | --- |
| 44.7 | Bg | 0.8072 | 6.464755 7.489523 11.387027 -0.027239 -0.300422 -0.010297 | 6.464618 7.487907 11.387146 0.023487 -0.300434 0.010035 |
| 63.5 | Ag | 0.8342 | 6.500709 7.709779 11.592248 0.000000 -0.324382 0.000000 | 6.431224 7.283309 11.202694 0.000000 -0.281901 0.000000 |
| 65.7 | Bg | 0.7611 | 6.462915 7.484887 11.381154 -0.000172 -0.301364 0.014824 | 6.462830 7.486403 11.381195 -0.003585 -0.301381 -0.015175 |
| 95.3 | Bg | 0.7535 | 6.471495 7.514449 11.477626 0.475529 -0.314079 -0.077656 | 6.471567 7.517316 11.478642 -0.479398 -0.314109 0.077440 |
| 122.2 | Ag | 0.8311 | 6.489210 7.210971 11.102713 0.000000 -0.303600 0.000000 | 6.455959 7.828091 11.752293 0.000000 -0.306885 0.000000 |
| 123.7 | Bg | 0.8006 | 6.463417 7.486383 11.383468 -0.087069 -0.302587 -0.055472 | 6.463202 7.486538 11.382432 0.082991 -0.302605 0.055127 |
| 179.7 | Bg | 0.5684 | 6.465889 7.488245 11.387788 -0.032515 -0.301325 -0.000884 | 6.465836 7.487677 11.387619 0.028632 -0.301517 0.000339 |
| 198.6 | Bg | 0.4557 | 6.464247 7.488311 11.388636 -0.036567 -0.301241 0.018444 | 6.464164 7.488736 11.388302 0.032752 -0.301213 -0.018883 |
| 216.3 | Ag | 0.3742 | 6.485622 7.519415 11.355467 0.000000 -0.321922 0.000000 | 6.445489 7.458186 11.423011 0.000000 -0.279816 0.000000 |
| 223.8 | Bg | 0.6431 | 6.455242 7.495144 11.396467 -0.016441 -0.306280 0.005685 | 6.454722 7.493481 11.395742 0.012816 -0.306308 -0.006197 |
| 235.9 | Bg | 0.2675 | 6.464691 7.488742 11.389917 0.027735 -0.300325 -0.010215 | 6.464960 7.490057 11.389796 -0.031251 -0.300351 0.009952 |
| 257.6 | Ag | 0.4202 | 6.469143 7.467762 11.422098 0.000000 -0.292205 0.000000 | 6.460180 7.510345 11.355213 0.000000 -0.308966 0.000000 |
| 281.9 | Bg | 0.3108 | 6.464663 7.488953 11.389296 0.006597 -0.300674 -0.025567 | 6.464644 7.489135 11.389403 -0.010023 -0.300576 0.025069 |
| 286.2 | Ag | 0.2831 | 6.487581 7.457354 11.350235 0.000000 -0.307937 0.000000 | 6.447541 7.523376 11.434822 0.000000 -0.294514 0.000000 |
| 342.5 | Bg | 0.3282 | 6.463645 7.494102 11.395365 -0.115222 -0.301849 0.018448 | 6.463746 7.493624 11.397121 0.111190 -0.301904 -0.018737 |
| 373.6 | Ag | 0.3415 | 6.469029 7.572330 11.429503 0.000000 -0.307227 0.000000 | 6.474195 7.417715 11.349529 0.000000 -0.298436 0.000000 |
| 389.7 | Bg | 0.4973 | 6.470032 7.493328 11.394978 0.062921 -0.301285 0.002760 | 6.469933 7.495208 11.395860 -0.066917 -0.301316 -0.003396 |
| 417.4 | Ag | 0.3822 | 6.409165 7.439969 11.477527 0.000000 -0.300636 0.000000 | 6.536946 7.546733 11.310046 0.000000 -0.299926 0.000000 |
| 442.5 | Bg | 0.3723 | 6.465563 7.491089 11.390188 0.021842 -0.300546 -0.003928 | 6.465211 7.491510 11.389040 -0.025553 -0.300707 0.003508 |
| 454.8 | Ag | 0.3128 | 6.449582 7.531519 11.473988 0.000000 -0.316356 0.000000 | 6.482029 7.449524 11.310214 0.000000 -0.285990 0.000000 |
| 455.4 | Bg | 0.3182 | 6.465442 7.489906 11.390845 0.002131 -0.301941 0.015223 | 6.465273 7.489955 11.390764 -0.005623 -0.301722 -0.015801 |
| 531.3 | Bg | 0.3125 | 6.461050 7.490147 11.392177 -0.086478 -0.301386 -0.041679 | 6.461245 7.489561 11.391957 0.082695 -0.301512 0.041178 |
| 531.5 | Ag | 0.2742 | 6.465548 7.544479 11.410167 0.000000 -0.309095 0.000000 | 6.465264 7.434065 11.370402 0.000000 -0.292228 0.000000 |
| 582.4 | Bg | 0.3176 | 6.465450 7.491081 11.390807 -0.006104 -0.302040 -0.016967 | 6.465309 7.489945 11.389903 0.002573 -0.302157 0.016459 |
| 596.9 | Ag | 0.3323 | 6.477311 7.461403 11.401908 0.000000 -0.309413 0.000000 | 6.458192 7.522098 11.381573 0.000000 -0.294216 0.000000 |
| 606.7 | Ag | 0.2883 | 6.473277 7.463216 11.341076 0.000000 -0.274866 0.000000 | 6.461341 7.521955 11.442882 0.000000 -0.326404 0.000000 |
| 611.2 | Bg | 0.3092 | 6.463427 7.488590 11.384173 -0.045396 -0.302806 -0.035390 | 6.463563 7.489372 11.384504 0.041832 -0.302749 0.035036 |
| 664.7 | Bg | 0.2699 | 6.465490 7.490643 11.390645 -0.028896 -0.300270 0.005861 | 6.465469 7.490349 11.391246 0.025328 -0.300301 -0.006290 |
| 684.1 | Ag | 0.2850 | 6.466407 7.535521 11.438807 0.000000 -0.320085 0.000000 | 6.475694 7.449060 11.349422 0.000000 -0.280505 0.000000 |
| 757.0 | Ag | 0.2560 | 6.497974 7.523559 11.402244 0.000000 -0.308924 0.000000 | 6.454523 7.451328 11.359086 0.000000 -0.293388 0.000000 |

The mean of a mode's two senses misses the relaxed cell's ε∞ by up to 0.083. That differs from mode to mode, so much of it is probably the change of ε∞ in second order. What the two senses share cancels in their difference.

So the Raman tensors, in Å²/√amu, are as follows, with one for each partner of a degenerate mode.

| cm⁻¹ | Symmetry | xx | yy | zz | yz | xz | xy |
| --- | --- | --- | --- | --- | --- | --- | --- |
| 44.7 | Bg | 0.000 | 0.000 | 0.000 | -0.690 | 0.000 | -0.276 |
| 63.5 | Ag | 0.914 | 5.611 | 5.125 | 0.000 | -0.559 | 0.000 |
| 65.7 | Bg | 0.000 | 0.000 | 0.000 | 0.049 | 0.000 | 0.433 |
| 95.3 | Bg | 0.000 | 0.000 | 0.000 | 13.908 | 0.000 | -2.259 |
| 122.2 | Ag | 0.439 | -8.149 | -8.578 | 0.000 | 0.043 | 0.000 |
| 123.7 | Bg | 0.000 | 0.000 | 0.000 | -2.331 | 0.000 | -1.516 |
| 179.7 | Bg | 0.000 | 0.000 | 0.000 | -1.181 | 0.000 | -0.024 |
| 198.6 | Bg | 0.000 | 0.000 | 0.000 | -1.669 | 0.000 | 0.899 |
| 216.3 | Ag | 1.177 | 1.796 | -1.981 | 0.000 | -1.235 | 0.000 |
| 223.8 | Bg | 0.000 | 0.000 | 0.000 | -0.499 | 0.000 | 0.203 |
| 235.9 | Bg | 0.000 | 0.000 | 0.000 | 2.420 | 0.000 | -0.828 |
| 257.6 | Ag | 0.234 | -1.112 | 1.747 | 0.000 | 0.438 | 0.000 |
| 281.9 | Bg | 0.000 | 0.000 | 0.000 | 0.587 | 0.000 | -1.788 |
| 286.2 | Ag | 1.552 | -2.559 | -3.279 | 0.000 | -0.520 | 0.000 |
| 342.5 | Bg | 0.000 | 0.000 | 0.000 | -7.572 | 0.000 | 1.244 |
| 373.6 | Ag | -0.166 | 4.969 | 2.570 | 0.000 | -0.283 | 0.000 |
| 389.7 | Bg | 0.000 | 0.000 | 0.000 | 2.865 | 0.000 | 0.136 |
| 417.4 | Ag | -3.670 | -3.066 | 4.810 | 0.000 | -0.020 | 0.000 |
| 442.5 | Bg | 0.000 | 0.000 | 0.000 | 1.397 | 0.000 | -0.219 |
| 454.8 | Ag | -1.138 | 2.877 | 5.746 | 0.000 | -1.065 | 0.000 |
| 455.4 | Bg | 0.000 | 0.000 | 0.000 | 0.267 | 0.000 | 1.070 |
| 531.3 | Bg | 0.000 | 0.000 | 0.000 | -5.941 | 0.000 | -2.910 |
| 531.5 | Ag | 0.011 | 4.420 | 1.592 | 0.000 | -0.675 | 0.000 |
| 582.4 | Bg | 0.000 | 0.000 | 0.000 | -0.300 | 0.000 | -1.155 |
| 596.9 | Ag | 0.631 | -2.004 | 0.672 | 0.000 | -0.502 | 0.000 |
| 606.7 | Ag | 0.454 | -2.236 | -3.876 | 0.000 | 1.962 | 0.000 |
| 611.2 | Bg | 0.000 | 0.000 | 0.000 | -3.097 | 0.000 | -2.500 |
| 664.7 | Bg | 0.000 | 0.000 | 0.000 | -2.205 | 0.000 | 0.494 |
| 684.1 | Ag | -0.358 | 3.330 | 3.442 | 0.000 | -1.524 | 0.000 |
| 757.0 | Ag | 1.863 | 3.097 | 1.850 | 0.000 | -0.666 | 0.000 |

## The lines of a powder

A powder sees only a tensor's mean a and its anisotropy γ, summed in squares over any partners. The activity, here for each primitive cell, is 45a² + 7γ², and the depolarisation ratio is 3γ²/(45a² + 4γ²), which is 0.75 unless the mode keeps the whole symmetry. For the strongest line, at 95 cm⁻¹ (Bg), a² = 0.0000 and γ² = 595.6106 Å⁴/amu, so 45a² + 7γ² = 4169.27. A line's area is the activity times (ν₀ − ν)⁴ (n + 1)/ν, where ν₀ is the laser's 18,797 cm⁻¹ and n is the mode's occupation, here 1.726 at 300 K. As the share of the light that is sent straight back, this line's is 30876 × 10⁻⁹ per cm and steradian.

| cm⁻¹ | Symmetry | a² | γ² | Activity (Å⁴/amu) | Depolarisation | Area (strongest = 100) | Kinetic energy and motion |
| --- | --- | --- | --- | --- | --- | --- | --- |
| 44.7 | Bg | 0 | 1.66 | 11.6 | 0.75 | 1.1 | Po 94% |
| 63.5 | Ag | 15.1 | 20.9 | 825 | 0.08 | 41.8 | Po 99% |
| 65.7 | Bg | 0 | 0.569 | 3.98 | 0.75 | 0.2 | Po 79% |
| 95.3 | Bg | 0 | 596 | 4169 | 0.75 | 100.0 | Po 98% |
| 122.2 | Ag | 29.5 | 77.6 | 1870 | 0.14 | 28.8 | Po 100% |
| 123.7 | Bg | 0 | 23.2 | 162 | 0.75 | 2.4 | Po 71%, Ge 21% |
| 179.7 | Bg | 0 | 4.18 | 29.3 | 0.75 | 0.2 | Ge 71%, O 27% |
| 198.6 | Bg | 0 | 10.8 | 75.5 | 0.75 | 0.5 | Ge 69%, O 21% |
| 216.3 | Ag | 0.109 | 16.9 | 123 | 0.70 | 0.7 | Ge 55%, O 45% |
| 223.8 | Bg | 0 | 0.871 | 6.10 | 0.75 | 0.0 | Po 40%, Ge 32%, O 28% |
| 235.9 | Bg | 0 | 19.6 | 137 | 0.75 | 0.7 | O 84% |
| 257.6 | Ag | 0.0839 | 6.71 | 50.8 | 0.66 | 0.2 | Ge 77%, O 23% |
| 281.9 | Bg | 0 | 10.6 | 74.4 | 0.75 | 0.3 | O 75%, Ge 24% |
| 286.2 | Ag | 2.04 | 21.2 | 240 | 0.36 | 0.9 | O 76%, Ge 24% |
| 342.5 | Bg | 0 | 177 | 1236 | 0.75 | 3.6 | O 81%, Ge 19% |
| 373.6 | Ag | 6.04 | 20.0 | 412 | 0.17 | 1.0 | O 91% |
| 389.7 | Bg | 0 | 24.7 | 173 | 0.75 | 0.4 | O 56%, Ge 42% |
| 417.4 | Ag | 0.412 | 67.1 | 489 | 0.70 | 1.1 | O 88% |
| 442.5 | Bg | 0 | 6.00 | 42.0 | 0.75 | 0.1 | O 63%, Ge 37%; stretches Ge–O |
| 454.8 | Ag | 6.22 | 39.3 | 555 | 0.27 | 1.1 | O 100%; stretches Ge–O |
| 455.4 | Bg | 0 | 3.65 | 25.5 | 0.75 | 0.0 | O 76%, Ge 24%; stretches Ge–O |
| 531.3 | Bg | 0 | 131 | 919 | 0.75 | 1.4 | O 86%; stretches Ge–O |
| 531.5 | Ag | 4.03 | 16.3 | 296 | 0.20 | 0.5 | O 91%; stretches Ge–O |
| 582.4 | Bg | 0 | 4.27 | 29.9 | 0.75 | 0.0 | O 92%; stretches Ge–O |
| 596.9 | Ag | 0.0547 | 7.81 | 57.1 | 0.70 | 0.1 | O 96%; stretches Ge–O |
| 606.7 | Ag | 3.56 | 25.9 | 341 | 0.29 | 0.4 | O 98%; stretches Ge–O |
| 611.2 | Bg | 0 | 47.5 | 333 | 0.75 | 0.4 | O 96%; stretches Ge–O |
| 664.7 | Bg | 0 | 15.3 | 107 | 0.75 | 0.1 | O 97%; stretches Ge–O |
| 684.1 | Ag | 4.57 | 21.0 | 353 | 0.22 | 0.4 | O 97%; stretches Ge–O |
| 757.0 | Ag | 5.15 | 2.87 | 252 | 0.04 | 0.2 | O 95%; stretches Ge–O |

The Raman tensors are static ones, which hold for a laser well below the crystal's electronic transitions. On its k-mesh, r²SCAN+rVV10 gives a gap of 0.91 eV and a smallest direct gap of 1.09 eV. The r²SCAN run for the field gives a gap of 0.89 eV on its own mesh. HSE06 gives 1.35 eV, on the mesh of its run in a field. The laser's 2.33 eV is above every gap calculated here, so the crystal is likely to absorb the light and scatter it resonantly.

These gaps are only a guide to where absorption starts, since semilocal functionals tend to make gaps too small, a k-mesh can miss the band edges, and excitons are left out. The modes' frequencies and symmetries don't depend on the laser, but the strengths are those of scattering far from resonance, and a spectrum measured with this laser may have different ones.

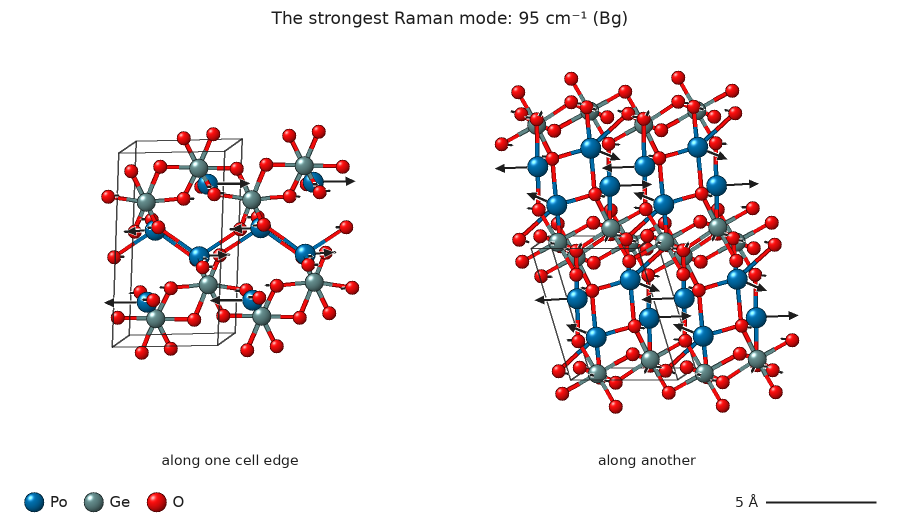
The strongest Raman mode of polymorph S7 of PoGeO3, at 95 cm⁻¹ (Bg). Its kinetic energy and motion: Po 98%. The arrows give the atoms' displacements, much enlarged and seen along two edges of the cell. Those under 15% of the largest are left out.

With each line a Lorentzian of 6 cm⁻¹, an assumed width, the spectrum's peaks are as follows, in % of the tallest.

| cm⁻¹ | Height |
| --- | --- |
| 45 | 2.6 |
| 64 | 42.6 |
| 95 | 100.0 |
| 122 | 31.9 |
| 180 | 0.5 |
| 198 | 0.7 |
| 216 | 0.9 |
| 236 | 0.8 |
| 258 | 0.3 |
| 286 | 1.1 |
| 342 | 3.6 |
| 374 | 1.1 |
| 390 | 0.5 |
| 418 | 1.1 |
| 443 | 0.2 |
| 455 | 1.1 |
| 531 | 1.9 |
| 598 | 0.1 |
| 607 | 0.6 |
| 610 | 0.6 |
| 665 | 0.1 |
| 684 | 0.4 |
| 757 | 0.3 |

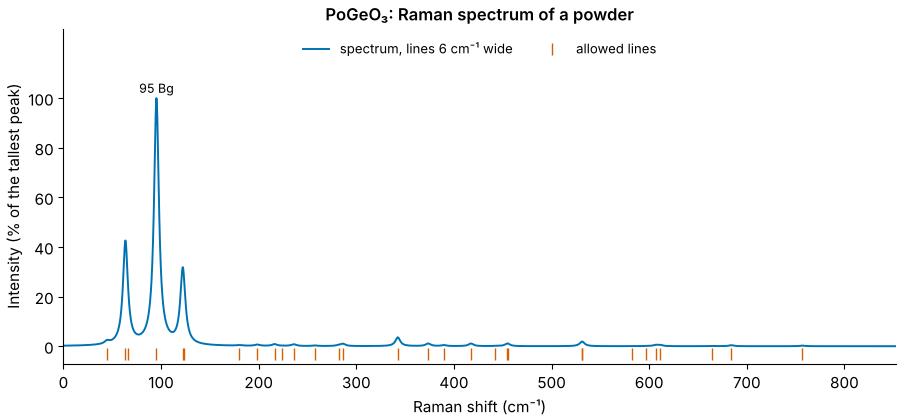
The Stokes Raman spectrum of a powder of polymorph S7 of PoGeO3, for a laser at 532 nm and 300 K, with resonance left out, with an assumed width of 6 cm⁻¹. The ticks mark every real line that symmetry allows.

## Error bars

Strong modes were repeated from a mesh of 8×6×4, which returned:

| cm⁻¹ | Symmetry | Q | At +Q | At −Q |
| --- | --- | --- | --- | --- |
| 95.3 | Bg | 0.7535 | 6.470709 7.510158 11.490024 0.476237 -0.319790 -0.077563 | 6.470632 7.509794 11.489603 -0.475673 -0.319681 0.077333 |
| 122.2 | Ag | 0.8311 | 6.488767 7.205722 11.113492 0.000000 -0.310074 0.000000 | 6.455287 7.820019 11.764216 0.000000 -0.312637 0.000000 |

Of its k-points, the first of these modes' main run printed:

```
solved inside a basis spanned on kpoints, on 8×6×6 k-points, which do not settle them: ε∞ is read to err by 4.9e-1, Z* by 3.8e-1 e
```

Of its k-points, its repeat printed:

```
solved inside a basis spanned on kpoints, on 12×10×8 k-points, which do not settle them: ε∞ is read to err by 9.7e-2, Z* by 1.5e-1 e
```

For the mode at 95 cm⁻¹ (Bg), the tensor above, which is averaged over the symmetry, has a summed square of 397.1 Å⁴/amu. Times (8πQ/V)², with V = 275.83 Å³, that is 1.872 for the change in ε∞. The repeat gives 1.86, which differs by 1%, rounded up. For the mode at 122 cm⁻¹ (Ag), the tensor above, which is averaged over the symmetry, has a summed square of 140.2 Å⁴/amu. Times (8πQ/V)², with V = 275.83 Å³, that is 0.8039 for the change in ε∞. The repeat gives 0.8019, which differs by 1%, rounded up. The areas are uncertain by about as much.

The error bars are numerical, and rounded up. They leave out the functional's own error, which is usually the larger, and all effects of temperature.

```
Our DFT code, r²SCAN, the Raman tensors by third-order perturbation theory: 20 atoms (C2/c at rest), 5×4×3 k-points, 500 eV, 9.2 min on one NVIDIA H100 GPU
Our DFT code, r²SCAN, ε∞ of a frozen mode: 20 atoms (C2/c at rest), 6×4×3 k-points, 500 eV, 142 s (median of 60 runs) on one NVIDIA H100 GPU
Our DFT code, r²SCAN, ε∞ of a frozen mode, from a finer mesh: 20 atoms (C2/c at rest), 8×6×4 k-points, 500 eV, 6.7 min (median of 4 runs) on one NVIDIA H100 GPU
```

## Limits

The polarisability is the static one. Widths are assumed, and overtones and longitudinal lines are left out.
